# Charges and bonding: SrVPo3, polymorph S1

The nominal charges in SrVPo3 are Sr +2, V +4 and Po -2.

It is one ordered structure, in space group P1.

Bader's analysis divides space at the surfaces across which the electron density has no gradient, so that each nucleus has a basin. The basins were found in the density of all electrons, rebuilt from the projector-augmented waves, with the weights of Yu and Trinkle in critic2. The smooth valence density was then added up in them, since a grid can't resolve the cusps at the nuclei.

The cell has 20 atoms, and these vectors in Å, which fix the axes x, y and z and all fractional coordinates: a₁ = (6.8682, 0.0000, 0.0000); a₂ = (0.0053, 7.0498, 0.0000); a₃ = (2.3755, 1.7688, 13.7885). The density is that of r²SCAN+rVV10 in VASP at 600 eV, on a 5×5×3 mesh of k-points, and is tabulated on a grid of 100×108×216 points. A Hubbard U − J of 2.2 eV on the d shell of V is added, as calculated in VASP for this composition, chosen within the range tried to match HSE06's moment, and the structure is kept as it was relaxed, without a U and with the relaxation's own spins. That relaxation ended with no gap. The spins are all parallel, as in the lowest of the calculated collinear orders that fit a cell of 20 atoms, though those were compared in another arrangement of the atoms.

```
       N       E                     dE             d eps       ncg     rms          rms(c)
DAV:   1     0.994924236377E+04    0.99492E+04   -0.13138E+05 39576   0.492E+03
DAV:   2     0.301162815448E+04   -0.69376E+04   -0.66476E+04 34808   0.224E+03
DAV:   3     0.909513710380E+02   -0.29207E+04   -0.28579E+04 43552   0.944E+02
DAV:   4    -0.777287593790E+03   -0.86824E+03   -0.83935E+03 53488   0.610E+02
DAV:   5    -0.937734652767E+03   -0.16045E+03   -0.15394E+03 53504   0.272E+02
DAV:   6    -0.962158948489E+03   -0.24424E+02   -0.23761E+02 53488   0.145E+02    0.956E+01
DAV:   7    -0.849587546665E+03    0.11257E+03   -0.14148E+02 43248   0.936E+01    0.152E+01
DAV:   8    -0.854141135378E+03   -0.45536E+01   -0.41423E+01 52800   0.460E+01    0.172E+01
DAV:   9    -0.854657782452E+03   -0.51665E+00   -0.90952E+00 50536   0.252E+01    0.130E+01
DAV:  10    -0.855557688792E+03   -0.89991E+00   -0.64549E+00 50216   0.154E+01    0.812E+00
DAV:  11    -0.855335117289E+03    0.22257E+00   -0.35146E+00 50640   0.116E+01    0.400E+00
DAV:  12    -0.855560189327E+03   -0.22507E+00   -0.91282E-01 48608   0.495E+00    0.301E+00
DAV:  13    -0.855635470753E+03   -0.75281E-01   -0.22446E-01 49624   0.292E+00    0.216E+00
DAV:  14    -0.855719444327E+03   -0.83974E-01   -0.29102E-01 47456   0.397E+00    0.816E-01
DAV:  15    -0.855738338561E+03   -0.18894E-01   -0.76648E-02 50328   0.177E+00    0.720E-01
DAV:  16    -0.855745832793E+03   -0.74942E-02   -0.19627E-02 44368   0.111E+00    0.581E-01
DAV:  17    -0.855751095172E+03   -0.52624E-02   -0.12593E-02 48144   0.716E-01    0.395E-01
DAV:  18    -0.855753258626E+03   -0.21635E-02   -0.50062E-03 49592   0.449E-01    0.171E-01
DAV:  19    -0.855754055128E+03   -0.79650E-03   -0.22002E-03 44912   0.258E-01    0.126E-01
DAV:  20    -0.855754422005E+03   -0.36688E-03   -0.14536E-03 42224   0.259E-01    0.127E-01
DAV:  21    -0.855754662388E+03   -0.24038E-03   -0.63428E-04 42976   0.170E-01    0.664E-02
DAV:  22    -0.855754800302E+03   -0.13791E-03   -0.26297E-04 34488   0.102E-01    0.512E-02
DAV:  23    -0.855754934406E+03   -0.13410E-03   -0.29228E-04 34048   0.102E-01    0.465E-02
DAV:  24    -0.855755054750E+03   -0.12034E-03   -0.33182E-04 32560   0.100E-01    0.400E-02
DAV:  25    -0.855755178485E+03   -0.12374E-03   -0.46039E-04 32472   0.119E-01    0.317E-02
DAV:  26    -0.855755291187E+03   -0.11270E-03   -0.54727E-04 33656   0.121E-01    0.279E-02
DAV:  27    -0.855755377096E+03   -0.85910E-04   -0.63099E-04 33120   0.134E-01    0.238E-02
DAV:  28    -0.855755436723E+03   -0.59626E-04   -0.29261E-04 33224   0.840E-02    0.205E-02
DAV:  29    -0.855755467423E+03   -0.30700E-04   -0.24321E-04 29352   0.911E-02    0.155E-02
DAV:  30    -0.855755492605E+03   -0.25183E-04   -0.15746E-04 30648   0.596E-02    0.134E-02
DAV:  31    -0.855755507928E+03   -0.15323E-04   -0.94064E-05 25952   0.589E-02    0.106E-02
DAV:  32    -0.855755523319E+03   -0.15391E-04   -0.11744E-04 28568   0.536E-02    0.986E-03
DAV:  33    -0.855755531313E+03   -0.79938E-05   -0.49695E-05 25264   0.460E-02    0.907E-03
DAV:  34    -0.855755537723E+03   -0.64104E-05   -0.41331E-05 23896   0.361E-02    0.678E-03
DAV:  35    -0.855755541811E+03   -0.40881E-05   -0.27230E-05 21120   0.383E-02
   1 F= -.85575554E+03 E0= -.85573867E+03  d E =-.337381E-01  mag=     7.1115
```

This is critic2's table, with the atoms in order of atomic number. Volumes are in bohr³, each of 0.14818 Å³. The last column has the valence electrons in each basin, and the columns cp, ncp and mult, which label the sites, aren't used. Nor are Pop and Lap, the sums of the whole density and its Laplacian, which the cusps spoil.

```
* Integrated atomic properties
# Integrable properties 1 to 4
# Id   cp   ncp   Name  Z   mult     Volume            Pop             Lap          electrons
  1    1    1      V    23  --   8.53374759E+01  2.12712781E+01 -9.96510079E-02  1.19833055E+01
  2    2    2      V    23  --   8.54748534E+01  2.17099592E+01  2.55404376E-02  1.19908395E+01
  3    3    3      V    23  --   8.41364334E+01  2.11135291E+01  1.22166170E-01  1.19761166E+01
  4    4    4      V    23  --   8.46359473E+01  2.09297781E+01 -9.77563608E-04  1.19703796E+01
  5    5    5      Sr   38  --   1.53650565E+02  3.49355405E+01  1.49451884E+00  8.52303305E+00
  6    6    6      Sr   38  --   1.54338990E+02  3.56630879E+01  4.69735007E-01  8.52422544E+00
  7    7    7      Sr   38  --   1.52570976E+02  3.60840923E+01 -2.12211670E-01  8.52433481E+00
  8    8    8      Sr   38  --   1.52734627E+02  3.54073925E+01  6.62939351E-01  8.53324605E+00
  9    9    9      Po   84  --   2.52564362E+02  7.71857997E+01 -2.03171696E+00  1.85581955E+01
  10   10   10     Po   84  --   2.51996974E+02  8.55185059E+01  2.26622159E-01  1.86312349E+01
  11   11   11     Po   84  --   2.53764129E+02  7.87589875E+01 -1.62839020E-01  1.85616422E+01
  12   12   12     Po   84  --   2.51823832E+02  8.30359514E+01  2.85636259E-01  1.86251974E+01
  13   13   13     Po   84  --   2.50171969E+02  8.00907144E+01  6.47967773E-01  1.85466076E+01
  14   14   14     Po   84  --   2.52268567E+02  7.82522550E+01  2.36780906E-01  1.86254060E+01
  15   15   15     Po   84  --   2.53927578E+02  8.10656919E+01  9.56329455E-01  1.85577067E+01
  16   16   16     Po   84  --   2.51584579E+02  7.82691471E+01  4.36184664E-01  1.86212857E+01
  17   17   17     Po   84  --   3.84324645E+02  8.40417976E+01 -7.45371146E-01  1.93194491E+01
  18   18   18     Po   84  --   3.83272832E+02  7.84161015E+01 -1.04441108E-01  1.92994018E+01
  19   19   19     Po   84  --   3.84686298E+02  8.53051574E+01 -1.42752711E+00  1.93153670E+01
  20   20   20     Po   84  --   3.82196808E+02  8.29835371E+01 -7.79685443E-01  1.93130290E+01
------------------------------------------------------------------------------------------------
  Sum                            4.50546244E+03  1.20003830E+03  1.40573109E-11  3.08000003E+02
```

critic2 took 5.6 s, reading the grids included, with 16 threads (AMD EPYC).

The basins hold 308.000 of the cell's 308 valence electrons, and fill 667.64 of its 667.64 Å³. An atom's charge is the valence count that the calculation gives it, less the electrons N in its basin. Its radius is that of a sphere of the basin's volume.

The moments are sums of VASP's spin density in soft-edged spheres round the atoms, as large as can be without overlapping (radii V 1.24 Å, Po 1.24 Å). They miss the spin between the spheres, so they can lie below VASP's projected moments.

| Site | Atoms | Fractional position | Valence | N | Charge (e) | Volume (Å³) | Radius (Å) | Moment in a sphere (μB) |
| --- | --- | --- | --- | --- | --- | --- | --- | --- |
| Sr1 | 1 | 0.045 0.782 0.375 | 10 | 8.523 | +1.477 | 22.77 | 1.76 | 0.00 |
| Sr2 | 1 | 0.449 0.719 0.621 | 10 | 8.524 | +1.476 | 22.87 | 1.76 | -0.01 |
| Sr3 | 1 | 0.959 0.216 0.629 | 10 | 8.524 | +1.476 | 22.61 | 1.75 | 0.00 |
| Sr4 | 1 | 0.551 0.283 0.380 | 10 | 8.533 | +1.467 | 22.63 | 1.75 | -0.01 |
| V1 | 1 | 0.711 0.126 0.998 | 13 | 11.983 | +1.017 | 12.65 | 1.45 | +2.15 |
| V2 | 1 | 0.283 0.870 0.003 | 13 | 11.991 | +1.009 | 12.67 | 1.45 | +2.19 |
| V3 | 1 | 0.715 0.627 0.999 | 13 | 11.976 | +1.024 | 12.47 | 1.44 | +2.09 |
| V4 | 1 | 0.277 0.375 0.003 | 13 | 11.970 | +1.030 | 12.54 | 1.44 | +2.12 |
| Po1 | 1 | 0.115 0.653 0.882 | 18 | 18.558 | -0.558 | 37.43 | 2.08 | -0.14 |
| Po2 | 1 | 0.380 0.585 0.142 | 18 | 18.631 | -0.631 | 37.34 | 2.07 | -0.15 |
| Po3 | 1 | 0.886 0.348 0.117 | 18 | 18.562 | -0.562 | 37.60 | 2.08 | -0.13 |
| Po4 | 1 | 0.631 0.412 0.861 | 18 | 18.625 | -0.625 | 37.32 | 2.07 | -0.16 |
| Po5 | 1 | 0.886 0.850 0.115 | 18 | 18.547 | -0.547 | 37.07 | 2.07 | -0.14 |
| Po6 | 1 | 0.623 0.910 0.858 | 18 | 18.625 | -0.625 | 37.38 | 2.07 | -0.16 |
| Po7 | 1 | 0.113 0.156 0.881 | 18 | 18.558 | -0.558 | 37.63 | 2.08 | -0.13 |
| Po8 | 1 | 0.366 0.090 0.141 | 18 | 18.621 | -0.621 | 37.28 | 2.07 | -0.16 |
| Po9 | 1 | 0.952 0.719 0.620 | 18 | 19.319 | -1.319 | 56.95 | 2.39 | -0.03 |
| Po10 | 1 | 0.545 0.783 0.376 | 18 | 19.299 | -1.299 | 56.80 | 2.38 | -0.04 |
| Po11 | 1 | 0.049 0.279 0.383 | 18 | 19.315 | -1.315 | 57.00 | 2.39 | -0.03 |
| Po12 | 1 | 0.461 0.217 0.616 | 18 | 19.313 | -1.313 | 56.64 | 2.38 | -0.03 |

For an error bar the charges were found again in r²SCAN+U with lighter settings: 500 eV, a 2×2×1 mesh, a grid of 90×90×180 points and no rVV10.

```
* Integrated atomic properties
# Integrable properties 1 to 4
# Id   cp   ncp   Name  Z   mult     Volume            Pop             Lap          electrons
  1    1    1      V    23  --   8.50275324E+01  2.17518206E+01 -4.63395702E-01  1.19735570E+01
  2    2    2      V    23  --   8.51630483E+01  2.07415568E+01 -7.85285972E-02  1.19802039E+01
  3    3    3      V    23  --   8.39122347E+01  2.09860693E+01 -2.41478490E-01  1.19697616E+01
  4    4    4      V    23  --   8.44190706E+01  2.11608839E+01  7.38582271E-01  1.19627327E+01
  5    5    5      Sr   38  --   1.53190740E+02  3.48665743E+01 -4.60245519E+00  8.50845257E+00
  6    6    6      Sr   38  --   1.53975500E+02  3.49206467E+01  4.32427206E-01  8.51174989E+00
  7    7    7      Sr   38  --   1.52096426E+02  3.48504196E+01  1.21162476E+00  8.50994502E+00
  8    8    8      Sr   38  --   1.52370760E+02  3.48141372E+01 -6.06184728E-01  8.52069802E+00
  9    9    9      Po   84  --   2.52861473E+02  8.11171107E+01  7.99054155E-01  1.85628295E+01
  10   10   10     Po   84  --   2.52312407E+02  7.76755158E+01  1.96920689E+00  1.86413069E+01
  11   11   11     Po   84  --   2.53994477E+02  8.19565016E+01  1.52313621E+00  1.85650710E+01
  12   12   12     Po   84  --   2.52217647E+02  9.69028687E+01 -1.25550934E+00  1.86365669E+01
  13   13   13     Po   84  --   2.50562229E+02  7.73715814E+01  4.69737786E-01  1.85549235E+01
  14   14   14     Po   84  --   2.52515791E+02  7.98368812E+01  2.71470626E+00  1.86345464E+01
  15   15   15     Po   84  --   2.54196285E+02  7.97352488E+01 -9.59218383E-02  1.85611539E+01
  16   16   16     Po   84  --   2.51862601E+02  8.42245137E+01 -2.12907864E+00  1.86322285E+01
  17   17   17     Po   84  --   3.84438964E+02  7.82787879E+01  7.23619829E-01  1.93270766E+01
  18   18   18     Po   84  --   3.83226891E+02  7.98068037E+01  1.82300845E+00  1.93030936E+01
  19   19   19     Po   84  --   3.84925824E+02  8.38386527E+01 -2.41893092E-02  1.93260910E+01
  20   20   20     Po   84  --   3.82192539E+02  7.80232821E+01 -2.90836198E+00  1.93180103E+01
------------------------------------------------------------------------------------------------
  Sum                            4.50546244E+03  1.20285986E+03 -2.85860224E-12  3.07999999E+02
```

critic2 took 3.4 s, reading the grids included, with 16 threads (AMD EPYC).

The error bar is the size of the change in each element's mean. It covers the settings, but neither the functional nor the choice of how to divide space.

| Element | First run (e) | Lighter settings (e) | ± |
| --- | --- | --- | --- |
| Sr | +1.474 | +1.487 | 0.013 |
| V | +1.020 | +1.028 | 0.009 |
| Po | -0.831 | -0.839 | 0.007 |

Hirshfeld's rule divides space otherwise. It shares the density at each point among the atoms in proportion to their free, neutral densities, and usually gives smaller charges. Here it was applied to the smooth valence density of the first run.

```
* Integrated atomic properties
# Integrable properties 1 to 4
# Id   cp   ncp   Name  Z   mult     Volume            Pop             Lap          electrons
  1    1    1      V    23  --   1.30418532E+02  2.23380893E+01  8.93409775E-01  1.30254883E+01
  2    2    2      V    23  --   1.30253951E+02  2.27726657E+01  8.84382682E-01  1.30290742E+01
  3    3    3      V    23  --   1.28919681E+02  2.21823901E+01  8.99895047E-01  1.30195765E+01
  4    4    4      V    23  --   1.29973946E+02  2.20025848E+01  9.08364712E-01  1.30182726E+01
  5    5    5      Sr   38  --   2.92404366E+02  3.61914671E+01  1.66081794E+00  9.76845949E+00
  6    6    6      Sr   38  --   2.93808193E+02  3.69151197E+01  1.64469765E+00  9.76590723E+00
  7    7    7      Sr   38  --   2.89569435E+02  3.73441219E+01  1.67423177E+00  9.77370399E+00
  8    8    8      Sr   38  --   2.91033320E+02  3.66637127E+01  1.65388272E+00  9.77889607E+00
  9    9    9      Po   84  --   2.18629999E+02  7.65931140E+01 -6.00234949E-01  1.79780438E+01
  10   10   10     Po   84  --   2.16852065E+02  8.48430009E+01 -6.55727744E-01  1.79702546E+01
  11   11   11     Po   84  --   2.19605431E+02  7.81660367E+01 -6.04268480E-01  1.79812106E+01
  12   12   12     Po   84  --   2.16869904E+02  8.23692999E+01 -6.51425648E-01  1.79730627E+01
  13   13   13     Po   84  --   2.17687235E+02  7.95037948E+01 -6.00487266E-01  1.79726472E+01
  14   14   14     Po   84  --   2.17337884E+02  7.75819923E+01 -6.54070940E-01  1.79693931E+01
  15   15   15     Po   84  --   2.19955604E+02  8.04691505E+01 -6.26236640E-01  1.79729558E+01
  16   16   16     Po   84  --   2.16758066E+02  7.76021373E+01 -6.46734287E-01  1.79687390E+01
  17   17   17     Po   84  --   2.68880663E+02  8.29766656E+01 -1.29571514E+00  1.82627360E+01
  18   18   18     Po   84  --   2.68715728E+02  7.73593593E+01 -1.28752854E+00  1.82510960E+01
  19   19   19     Po   84  --   2.69648997E+02  8.42441279E+01 -1.29397554E+00  1.82627435E+01
  20   20   20     Po   84  --   2.68139441E+02  8.19194737E+01 -1.30327712E+00  1.82577430E+01
------------------------------------------------------------------------------------------------
  Sum                            4.50546244E+03  1.20003830E+03 -2.42306175E-11  3.08000003E+02
```

critic2 took 9.7 s, reading the grids included, with 16 threads (AMD EPYC).

| Element | Valence | Mean N | Hirshfeld charge (e) | Bader charge (e) |
| --- | --- | --- | --- | --- |
| Sr | 10 | 9.772 | +0.228 | +1.474 |
| V | 13 | 13.023 | -0.023 | +1.020 |
| Po | 18 | 18.068 | -0.068 | -0.831 |

The nominal charges are oxidation states that were assumed with the composition, and not calculated, so they need not be this structure's. Against them the mean Bader charges are Sr +1.47 for +2 (74%), V +1.02 for +4 (25%) and Po -0.83 for -2 (42%).

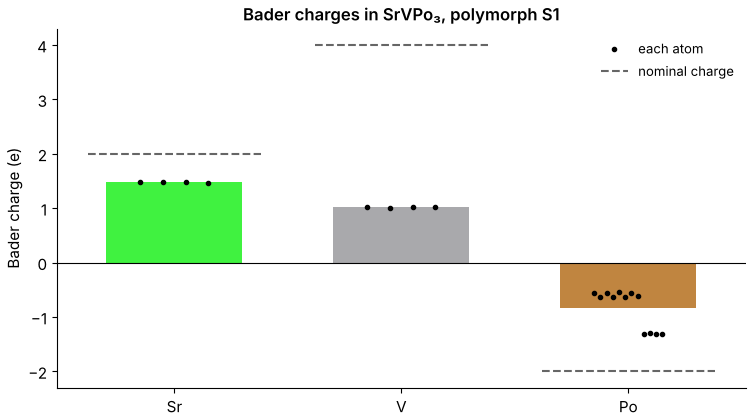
The Bader charge of each atom (dots) and each element's mean (bars), with the assumed nominal charges (dashed).

Neighbours are pairs with no third atom in the sphere that they span, and within 1.2 times either atom's nearest distance, with each distance scaled by the two covalent radii. A contact with under a fifth of the density of the densest one between the same elements is left out, as is one whose line dips twice. Along each pair's straight line the density of all electrons was interpolated, and its least value found. That lies close to the bond critical point of an unbent bond. It is low where closed shells touch, and higher where electrons are shared. Its place divides the distance into two radii.

| Pair | Distance (Å) | In the cell | Least density (e/Å³) | First radius (Å) | Second radius (Å) |
| --- | --- | --- | --- | --- | --- |
| V1–Po4 | 2.742 | 1 | 0.343 | 1.21 | 1.54 |
| V3–Po4 | 2.747 | 1 | 0.345 | 1.21 | 1.54 |
| V4–Po8 | 2.762 | 1 | 0.336 | 1.22 | 1.55 |
| V2–Po8 | 2.765 | 1 | 0.327 | 1.19 | 1.58 |
| V1–Po6 | 2.779 | 1 | 0.320 | 1.19 | 1.58 |
| V3–Po2 | 2.779 | 1 | 0.312 | 1.19 | 1.58 |
| V3–Po6 | 2.780 | 1 | 0.327 | 1.22 | 1.56 |
| V2–Po2 | 2.784 | 1 | 0.315 | 1.20 | 1.59 |
| V4–Po2 | 2.784 | 1 | 0.322 | 1.20 | 1.59 |
| V1–Po5 | 2.788 | 1 | 0.319 | 1.20 | 1.59 |
| V4–Po1 | 2.788 | 1 | 0.326 | 1.23 | 1.56 |
| V3–Po5 | 2.797 | 1 | 0.316 | 1.20 | 1.59 |
| V3–Po3 | 2.805 | 1 | 0.319 | 1.21 | 1.60 |
| V2–Po1 | 2.808 | 1 | 0.310 | 1.21 | 1.60 |
| V4–Po7 | 2.816 | 1 | 0.305 | 1.21 | 1.61 |
| V2–Po6 | 2.820 | 1 | 0.290 | 1.18 | 1.64 |
| V1–Po8 | 2.827 | 1 | 0.287 | 1.19 | 1.64 |
| V1–Po3 | 2.843 | 1 | 0.295 | 1.22 | 1.62 |
| V2–Po7 | 2.864 | 1 | 0.277 | 1.23 | 1.63 |
| V4–Po4 | 2.867 | 1 | 0.266 | 1.20 | 1.66 |
| V4–Po3 | 2.881 | 1 | 0.266 | 1.21 | 1.67 |
| V2–Po5 | 2.903 | 1 | 0.264 | 1.22 | 1.68 |
| V3–Po1 | 2.950 | 1 | 0.237 | 1.24 | 1.71 |
| V1–Po7 | 2.968 | 1 | 0.237 | 1.25 | 1.72 |
| V2–V3 | 3.418 | 1 | 0.123 | 1.71 | 1.71 |
| V1–V2 | 3.434 | 1 | 0.118 | 1.72 | 1.72 |
| V1–V4 | 3.455 | 1 | 0.119 | 1.73 | 1.73 |
| Sr4–Po12 | 3.256 | 1 | 0.159 | 1.47 | 1.79 |
| Sr2–Po10 | 3.384 | 1 | 0.129 | 1.49 | 1.90 |
| Sr1–Po9 | 3.390 | 1 | 0.129 | 1.49 | 1.90 |
| Sr3–Po11 | 3.396 | 1 | 0.128 | 1.49 | 1.90 |
| Sr2–Po9 | 3.418 | 1 | 0.120 | 1.50 | 1.91 |
| Sr3–Po12 | 3.422 | 1 | 0.118 | 1.51 | 1.92 |
| Sr4–Po11 | 3.424 | 1 | 0.118 | 1.51 | 1.92 |
| Sr1–Po10 | 3.432 | 1 | 0.116 | 1.51 | 1.92 |
| Sr1–Po10 | 3.436 | 1 | 0.117 | 1.51 | 1.92 |
| Sr4–Po11 | 3.444 | 1 | 0.115 | 1.52 | 1.93 |
| Sr2–Po9 | 3.450 | 1 | 0.114 | 1.52 | 1.93 |
| Sr3–Po12 | 3.455 | 1 | 0.113 | 1.52 | 1.93 |
| Sr2–Po12 | 3.508 | 1 | 0.102 | 1.54 | 1.96 |
| Sr4–Po10 | 3.519 | 1 | 0.100 | 1.55 | 1.97 |
| Sr1–Po11 | 3.523 | 1 | 0.100 | 1.55 | 1.97 |
| Sr3–Po9 | 3.527 | 1 | 0.099 | 1.55 | 1.98 |
| Sr3–Po9 | 3.529 | 1 | 0.099 | 1.55 | 1.98 |
| Sr1–Po11 | 3.530 | 1 | 0.099 | 1.55 | 1.98 |
| Sr4–Po10 | 3.533 | 1 | 0.098 | 1.55 | 1.98 |
| Sr2–Po12 | 3.545 | 1 | 0.096 | 1.56 | 1.99 |
| Sr3–Po7 | 3.846 | 1 | 0.051 | 1.69 | 2.15 |
| Sr2–Po1 | 3.967 | 1 | 0.044 | 1.71 | 2.26 |
| Sr1–Po5 | 3.970 | 1 | 0.041 | 1.75 | 2.22 |
| Sr1–Po8 | 4.022 | 1 | 0.034 | 1.77 | 2.25 |
| Sr3–Po6 | 4.025 | 1 | 0.034 | 1.77 | 2.25 |
| Sr3–Po4 | 4.040 | 1 | 0.033 | 1.78 | 2.26 |

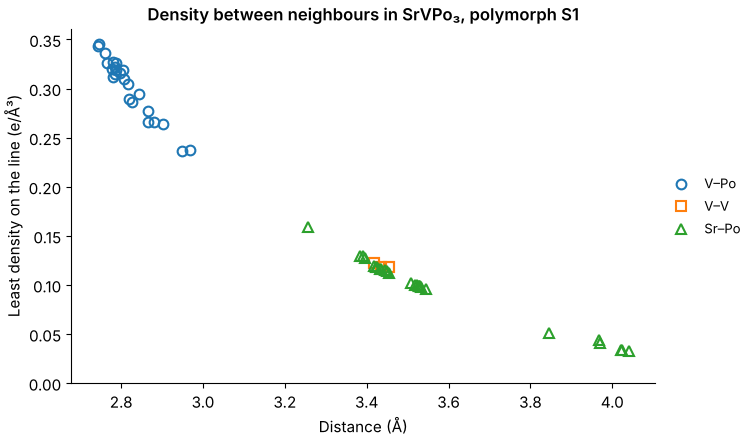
The least electron density on the straight line between each pair of neighbours, against their distance.

This is the density in e/Å³ along the densest contact of each pair of elements, against the share of the way from the first atom to the second.

| Share | V–Po, 2.75 Å | V–V, 3.42 Å | Sr–Po, 3.26 Å |
| --- | --- | --- | --- |
| 0.15 | 10.2 | 6.44 | 5.38 |
| 0.20 | 4.95 | 2.19 | 2.63 |
| 0.25 | 2.08 | 0.738 | 1.36 |
| 0.30 | 0.909 | 0.307 | 0.64 |
| 0.35 | 0.49 | 0.181 | 0.31 |
| 0.40 | 0.363 | 0.139 | 0.186 |
| 0.45 | 0.347 | 0.125 | 0.159 |
| 0.50 | 0.383 | 0.123 | 0.182 |
| 0.55 | 0.465 | 0.126 | 0.24 |
| 0.60 | 0.622 | 0.141 | 0.34 |
| 0.65 | 0.938 | 0.184 | 0.515 |
| 0.70 | 1.72 | 0.312 | 0.866 |
| 0.75 | 3.96 | 0.749 | 1.81 |
| 0.80 | 10.4 | 2.21 | 5.07 |
| 0.85 | 25.4 | 6.5 | 15.7 |

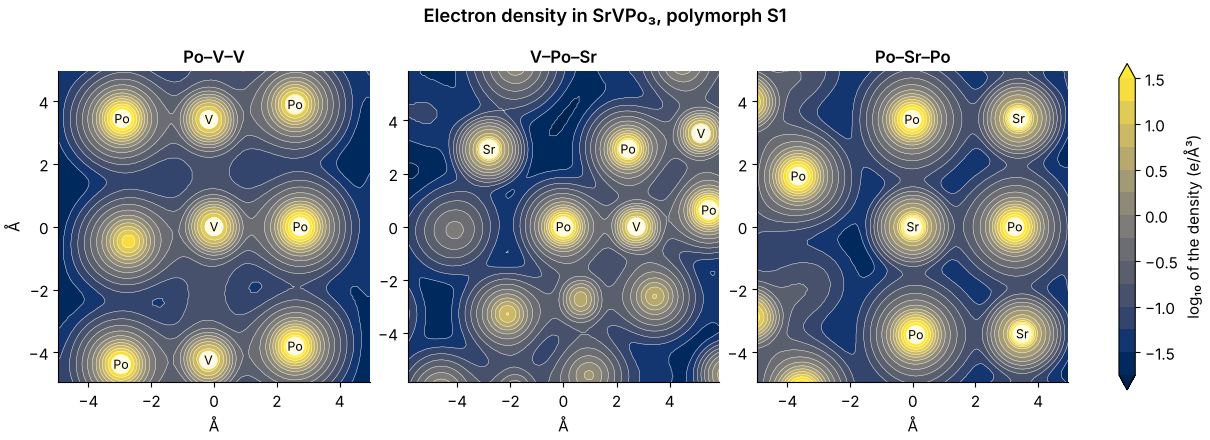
The density of all electrons in planes through Po–V–V, V–Po–Sr and Po–Sr–Po, with contours a quarter of a decade apart. Atoms within 0.35 Å of a plane are labelled.

The electron localisation function, ELF, is near 1 where electrons pair, 0.5 in a uniform gas, and near 0 between closed shells. It was found from the smooth valence orbitals, as the mean of the two spins', on a grid of 42×42×90 points, so it is only qualitative near a nucleus, and means nothing inside the cores. These are its values along the same lines.

| Share | V–Po | V–V | Sr–Po |
| --- | --- | --- | --- |
| 0.25 | 0.62 | 0.33 | 0.86 |
| 0.30 | 0.34 | 0.14 | 0.69 |
| 0.35 | 0.19 | 0.11 | 0.32 |
| 0.40 | 0.23 | 0.15 | 0.12 |
| 0.45 | 0.41 | 0.21 | 0.17 |
| 0.50 | 0.56 | 0.24 | 0.42 |
| 0.55 | 0.56 | 0.21 | 0.63 |
| 0.60 | 0.53 | 0.15 | 0.63 |
| 0.65 | 0.53 | 0.11 | 0.56 |
| 0.70 | 0.46 | 0.15 | 0.55 |
| 0.75 | 0.29 | 0.34 | 0.47 |

| Pair | Mean ELF where the density is least |
| --- | --- |
| V–Po | 0.31 |
| V–V | 0.23 |
| Sr–Po | 0.09 |

Its maxima above 0.6 that lie over 0.45 Å from every nucleus mark bonding pairs, lone pairs, or the closed outer shell of an anion or a cation. One this close to a heavy atom can lie inside its core. In a void with almost no density the function is unreliable. Those over 0.5 Å beyond the nearest atom's covalent radius aren't listed. This is the highest beside each site.

| Nearest site | ELF | Fractional position | Distance (Å) | Next nearest | Its distance (Å) |
| --- | --- | --- | --- | --- | --- |
| Sr1 | 0.89 | 0.071 0.786 0.322 | 0.73 | Po5 | 3.36 |
| Sr4 | 0.89 | 0.571 0.190 0.400 | 0.70 | Po10 | 2.95 |
| Sr3 | 0.89 | 0.929 0.190 0.678 | 0.69 | Po7 | 3.30 |
| Sr2 | 0.89 | 0.429 0.810 0.600 | 0.70 | Po12 | 2.92 |
| V4 | 0.81 | 0.310 0.333 0.978 | 0.51 | Po7 | 2.51 |
| V1 | 0.81 | 0.667 0.167 0.022 | 0.53 | Po8 | 2.44 |
| V2 | 0.80 | 0.310 0.929 0.978 | 0.52 | Po7 | 2.51 |
| V3 | 0.80 | 0.690 0.571 0.022 | 0.49 | Po3 | 2.48 |
| Po3 | 0.75 | 0.762 0.333 0.211 | 1.44 | Sr4 | 2.55 |
| Po1 | 0.74 | 0.238 0.667 0.789 | 1.43 | Sr2 | 2.54 |
| Po7 | 0.73 | 0.095 0.190 0.778 | 1.47 | Sr3 | 2.42 |
| Po5 | 0.73 | 0.929 0.833 0.211 | 1.43 | Sr1 | 2.55 |
| Po9 | 0.70 | 0.976 0.905 0.656 | 1.48 | Sr3 | 2.19 |
| Po10 | 0.70 | 0.595 0.595 0.344 | 1.47 | Sr4 | 2.21 |
| Po11 | 0.70 | 0.000 0.476 0.344 | 1.48 | Sr1 | 2.28 |
| Po12 | 0.70 | 0.643 0.214 0.656 | 1.45 | Sr3 | 2.14 |
| Po8 | 0.69 | 0.238 0.000 0.222 | 1.40 | Sr1 | 2.63 |
| Po2 | 0.69 | 0.238 0.619 0.222 | 1.41 | Sr1 | 2.71 |
| Po6 | 0.69 | 0.762 0.000 0.778 | 1.43 | Sr3 | 2.61 |
| Po4 | 0.69 | 0.548 0.500 0.778 | 1.46 | Sr2 | 2.71 |

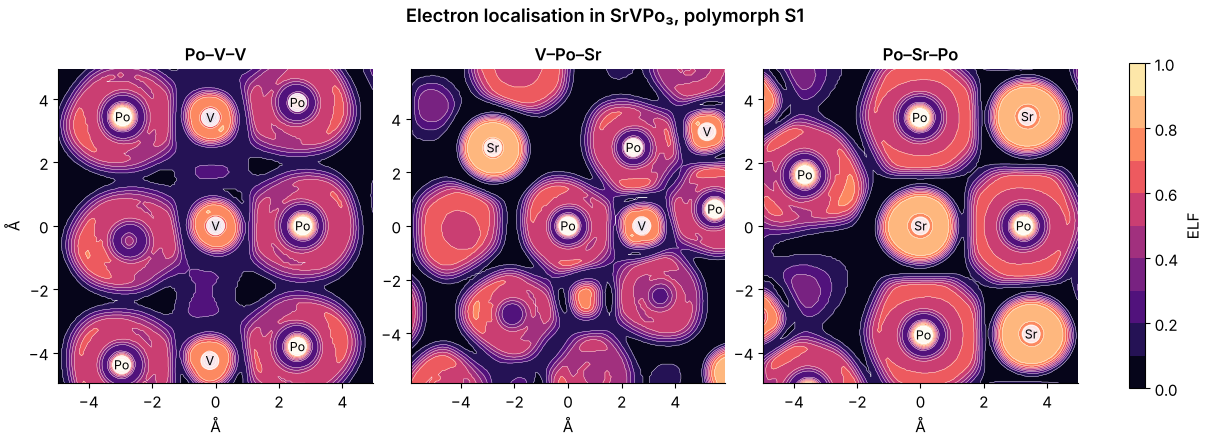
The electron localisation function of the valence electrons in planes through Po–V–V, V–Po–Sr and Po–Sr–Po. Atoms within 0.35 Å of a plane are labelled, and values inside their cores mean nothing. Any specks or ragged edges where the density is low are numerical noise.

VASP averages an electron's electrostatic energy in the smooth density over a small sphere round each nucleus. Between atoms of one element, a lower energy tends to bind the core electrons more tightly. It isn't a core level, which also feels exchange and correlation, and the true shape of the atom's own shells inside its sphere. So calculated core levels can split by more or less. These are VASP's values in eV, with the atoms in order of atomic number.

```
 average (electrostatic) potential at core
       1-103.1909       2-103.1419       3-103.2625       4-103.2227       5 -63.3547
       6 -63.3613       7 -63.3520       8 -63.2331       9 -65.2372      10 -65.3199
      11 -65.1930      12 -65.3276      13 -65.2737      14 -65.3378      15 -65.2714
      16 -65.3412      17 -64.0306      18 -64.0904      19 -63.9924      20 -64.0713
```

| Site | Energy at the core (eV) | Below the element's mean (eV) | Madelung potential of the Bader charges (V) | Of the nominal charges (V) |
| --- | --- | --- | --- | --- |
| Sr1 | -63.355 | +0.03 | -10.93 | -21.10 |
| Sr2 | -63.361 | +0.04 | -10.80 | -20.99 |
| Sr3 | -63.352 | +0.03 | -10.92 | -21.17 |
| Sr4 | -63.233 | -0.09 | -10.94 | -21.20 |
| V1 | -103.191 | -0.01 | -5.87 | -15.87 |
| V2 | -103.142 | -0.06 | -5.77 | -15.69 |
| V3 | -103.263 | +0.06 | -6.03 | -16.09 |
| V4 | -103.223 | +0.02 | -6.06 | -16.11 |
| Po1 | -65.237 | +0.36 | +5.24 | +23.73 |
| Po2 | -65.320 | +0.45 | +5.94 | +24.74 |
| Po3 | -65.193 | +0.32 | +5.22 | +23.84 |
| Po4 | -65.328 | +0.45 | +5.95 | +24.68 |
| Po5 | -65.274 | +0.40 | +5.22 | +24.27 |
| Po6 | -65.338 | +0.46 | +5.89 | +24.45 |
| Po7 | -65.271 | +0.40 | +5.18 | +23.29 |
| Po8 | -65.341 | +0.47 | +5.83 | +24.63 |
| Po9 | -64.031 | -0.84 | +8.67 | +6.79 |
| Po10 | -64.090 | -0.78 | +8.56 | +7.03 |
| Po11 | -63.992 | -0.88 | +8.56 | +6.74 |
| Po12 | -64.071 | -0.80 | +8.81 | +7.07 |

The Madelung potentials are Ewald sums over point charges at the other nuclei. A higher one binds electrons more tightly, but it leaves out the atom's own charge and the shapes of its neighbours, so it need not follow small shifts. Their energy, E = ½ Σ qV, is -4.01 eV per atom with the Bader charges and -21.66 with the nominal ones.
